# Phonon polaritons: Rb3Li2Tl2Ag2Sb9O27, polymorph F1

The nominal charges in Rb3Li2Tl2Ag2Sb9O27 are Rb +1, Li +1, Tl +1, Ag +1, Sb +5 and O -2.

## Ordering F1-1 (P1)

It stands for 78% of the polymorph at 300 K. Its modes are its own, so what follows isn't averaged with other orderings.

The modes are from r²SCAN+rVV10, and the response to a field from r²SCAN, in our DFT code.

Light and a polar vibration of the same frequency mix into a phonon polariton. Its wave vector is k = 2πν√ε(ν), where ε(ν) is ε∞ plus each mode's S/(ν₀² − ν²). The strengths S follow from the Born charges and the modes, and are printed in the log of the infrared spectrum.

With ε∞ of 3.837, 4.011 and 3.908 along x, y and z, and without damping, these give the following. A dash marks a negative permittivity, at which no wave travels. Only the diagonal is used, which is approximate in a crystal of this low symmetry.

| cm⁻¹ | ε xx | ε yy | ε zz | k/2π along x, y, z's fields (cm⁻¹) |
| --- | --- | --- | --- | --- |
| 15.4 | 11.20 | 11.47 | 13.06 | 52 52 56 |
| 30.4 | 12.26 | 13.24 | 18.60 | 106 111 131 |
| 45.4 | 17.29 | 12.77 | 12.44 | 189 162 160 |
| 60.4 | 8.11 | 10.32 | 11.59 | 172 194 206 |
| 75.4 | -80.55 | -3.49 | -32.98 | – – – |
| 90.4 | 9.23 | 11.08 | 9.97 | 275 301 285 |
| 105.4 | 9.80 | 3.22 | 7.02 | 330 189 279 |
| 120.4 | 18.01 | 10.32 | 14.54 | 511 387 459 |
| 135.4 | 2.45 | 10.64 | 7.61 | 212 442 373 |
| 150.4 | 4.81 | 10.35 | 7.24 | 330 484 405 |
| 165.4 | 6.58 | 12.07 | 10.22 | 424 575 529 |
| 180.4 | 10.46 | 15.56 | 14.19 | 584 712 679 |
| 195.4 | 9.84 | 15.37 | 15.85 | 613 766 778 |
| 210.4 | 32.50 | 147.36 | 236.63 | 1199 2554 3237 |
| 225.4 | 4.59 | 7.09 | -5.13 | 483 600 – |
| 240.4 | 0.82 | 8.04 | -6.25 | 218 681 – |
| 255.4 | 5.28 | 14.16 | 4.12 | 587 961 519 |
| 270.4 | 8.77 | 19.60 | 6.19 | 801 1197 673 |
| 285.4 | 11.56 | 28.25 | 7.74 | 971 1517 794 |
| 300.4 | 30.58 | 71.46 | 27.62 | 1661 2539 1579 |
| 315.4 | 366.28 | 1375.07 | 50.52 | 6036 11696 2242 |
| 330.4 | 0.37 | -25.23 | 1.10 | 200 – 346 |
| 345.4 | -7.21 | -10.81 | 3.57 | – – 652 |
| 360.4 | 1.89 | -4.21 | 7.27 | 495 – 972 |
| 375.4 | 3.30 | -0.65 | 6.45 | 682 – 953 |
| 390.4 | 5.73 | 2.85 | 9.64 | 934 660 1212 |
| 405.4 | 5.03 | 20.34 | 26.31 | 909 1828 2079 |
| 420.4 | 6.05 | 2.01 | 7.04 | 1034 596 1115 |
| 435.4 | 6.61 | 2.44 | 9.63 | 1120 680 1351 |
| 450.4 | 6.96 | 5.27 | 16.33 | 1188 1034 1820 |
| 465.4 | 11.79 | 8.64 | 17.81 | 1598 1368 1964 |
| 480.4 | -67.65 | -52.32 | -130.29 | – – – |
| 495.4 | 7.47 | 2.68 | 2.26 | 1354 812 745 |
| 510.4 | 6.19 | -4.61 | 10.19 | 1269 – 1629 |
| 525.4 | 34.56 | 23.37 | 14.06 | 3089 2540 1970 |
| 540.4 | 34.91 | 15.60 | 22.37 | 3193 2134 2556 |
| 555.4 | -1.92 | 0.42 | -8.37 | – 358 – |
| 570.4 | -60.34 | -6.38 | -1.20 | – – – |
| 585.4 | -1.20 | 1.79 | -4.04 | – 783 – |
| 600.4 | -2.47 | 2.64 | -0.72 | – 975 – |
| 615.4 | -7.01 | 3.19 | -5.73 | – 1099 – |
| 630.4 | 0.21 | 2.68 | -1.40 | 287 1032 – |
| 645.4 | 1.16 | 3.66 | 0.02 | 695 1234 92 |
| 660.4 | 1.79 | 4.45 | 0.70 | 882 1393 551 |
| 675.4 | 2.38 | 5.49 | 1.24 | 1043 1583 752 |
| 690.4 | 3.20 | 7.43 | 1.84 | 1234 1882 938 |
| 705.4 | 5.97 | 15.94 | 3.50 | 1723 2816 1321 |
| 720.4 | 0.45 | -2.79 | 0.39 | 484 – 451 |
| 735.4 | 29.10 | 86.65 | 10.73 | 3967 6845 2409 |
| 750.4 | 2.46 | 2.64 | 1.56 | 1177 1220 938 |
| 765.4 | 1.77 | 0.67 | 1.67 | 1017 625 989 |
| 780.4 | 4.33 | 7.95 | 2.56 | 1624 2200 1248 |
| 795.4 | -2.74 | -11.30 | 0.88 | – – 744 |
| 810.4 | 1.08 | -1.33 | 1.90 | 840 – 1118 |
| 825.4 | 1.77 | 0.47 | 2.12 | 1099 566 1203 |
| 840.4 | 2.32 | 1.94 | 2.38 | 1281 1172 1296 |
| 855.4 | 0.98 | -2.42 | 1.96 | 846 – 1198 |
| 870.4 | 2.04 | 0.75 | 2.38 | 1244 752 1342 |
| 885.4 | 2.27 | 1.32 | 2.50 | 1334 1018 1399 |
| 900.4 | 2.41 | 1.64 | 2.59 | 1398 1154 1448 |
| 915.4 | 2.52 | 1.87 | 2.66 | 1452 1253 1493 |
| 930.4 | 2.60 | 2.05 | 2.72 | 1501 1332 1536 |
| 945.4 | 2.68 | 2.20 | 2.78 | 1547 1401 1577 |
| 960.4 | 2.74 | 2.32 | 2.84 | 1591 1463 1617 |
| 975.4 | 2.80 | 2.42 | 2.88 | 1632 1519 1656 |
| 990.4 | 2.85 | 2.52 | 2.93 | 1673 1571 1694 |
| 1005.4 | 2.90 | 2.60 | 2.97 | 1712 1621 1732 |
| 1020.4 | 2.94 | 2.67 | 3.01 | 1750 1668 1769 |
| 1035.4 | 2.98 | 2.74 | 3.04 | 1788 1713 1806 |
| 1050.4 | 3.02 | 2.80 | 3.07 | 1825 1757 1842 |
| 1065.4 | 3.05 | 2.85 | 3.10 | 1861 1800 1877 |
| 1080.4 | 3.08 | 2.90 | 3.13 | 1897 1841 1913 |

Where some of the whole tensor's principal values are negative and others positive the crystal is hyperbolic, and guides light on cones. These are the ranges over which the number of negative values stays the same, leaving out those narrower than 3 cm⁻¹:

| From (cm⁻¹) | To (cm⁻¹) | Signs |
| --- | --- | --- |
| 35 | 38 | one principal value negative |
| 129 | 135 | one principal value negative |
| 143 | 152 | one principal value negative |
| 211 | 215 | one principal value negative |
| 221 | 229 | one principal value negative |
| 239 | 243 | one principal value negative |
| 244 | 248 | one principal value negative |
| 250 | 255 | one principal value negative |
| 261 | 265 | one principal value negative |
| 319 | 325 | one principal value negative |
| 325 | 329 | one principal value negative |
| 329 | 340 | one principal value negative |
| 346 | 352 | one principal value negative |
| 354 | 361 | one principal value negative |
| 367 | 395 | one principal value negative |
| 400 | 405 | one principal value negative |
| 407 | 411 | one principal value negative |
| 412 | 421 | one principal value negative |
| 446 | 450 | one principal value negative |
| 480 | 483 | one principal value negative |
| 483 | 488 | one principal value negative |
| 507 | 512 | one principal value negative |
| 519 | 524 | one principal value negative |
| 526 | 533 | one principal value negative |
| 534 | 538 | two negative |
| 538 | 541 | one principal value negative |
| 544 | 550 | two negative |
| 551 | 556 | two negative |
| 560 | 568 | two negative |
| 576 | 581 | two negative |
| 582 | 588 | two negative |
| 589 | 593 | two negative |
| 604 | 608 | two negative |
| 610 | 615 | one principal value negative |
| 617 | 621 | one principal value negative |
| 621 | 625 | two negative |
| 626 | 644 | two negative |
| 644 | 665 | one principal value negative |
| 712 | 724 | one principal value negative |
| 736 | 748 | one principal value negative |
| 759 | 765 | one principal value negative |
| 791 | 820 | one principal value negative |
| 821 | 828 | one principal value negative |
| 852 | 871 | one principal value negative |

A flat face binds a surface polariton near where ε rises through −1, and a small sphere resonates where it rises through −2. Taking each axis as if it were isotropic, and leaving out crossings that lie within 1 cm⁻¹ of a mode with strength along that axis:

| Axis | ε = −1 (cm⁻¹) | ε = −2 (cm⁻¹) |
| --- | --- | --- |
| x | 78, 144, 223, 240, 307, 313, 317, 348, 356, 400, 486, 503, 508, 517, 520, 527, 537, 543, 548, 556, 568, 574, 586, 595, 603, 618, 623, 718, 740, 761, 798, 853 | 133, 144, 223, 307, 313, 317, 327, 344, 347, 355, 400, 485, 503, 508, 517, 520, 527, 537, 543, 548, 555, 567, 574, 584, 592, 601, 617, 717, 739, 796, 853 |
| y | 202, 212, 223, 307, 314, 351, 374, 400, 409, 414, 434, 486, 503, 512, 520, 530, 553, 577, 722, 746, 763, 786, 812, 858 | 202, 212, 223, 307, 314, 350, 370, 400, 408, 413, 485, 503, 512, 515, 518, 520, 529, 549, 577, 721, 744, 762, 786, 807, 856 |
| z | 37, 69, 131, 144, 203, 209, 227, 242, 246, 262, 307, 314, 323, 407, 413, 486, 495, 503, 509, 522, 539, 574, 581, 595, 600, 606, 612, 618, 624, 633, 717, 738, 793 | 37, 69, 131, 202, 209, 227, 241, 245, 262, 307, 314, 322, 407, 486, 495, 503, 508, 522, 539, 574, 580, 591, 606, 611, 617, 624, 628, 716, 737, 792 |

With a break of under 0.5 cm⁻¹ taken as none, the widest band in which ε is under −1 is 575.5–585.7 cm⁻¹ along x, 791.0–812.3 cm⁻¹ along y and 582.2–595.4 cm⁻¹ along z. Such a band can end within 1 cm⁻¹ of a mode, and so at a crossing that the table leaves out.

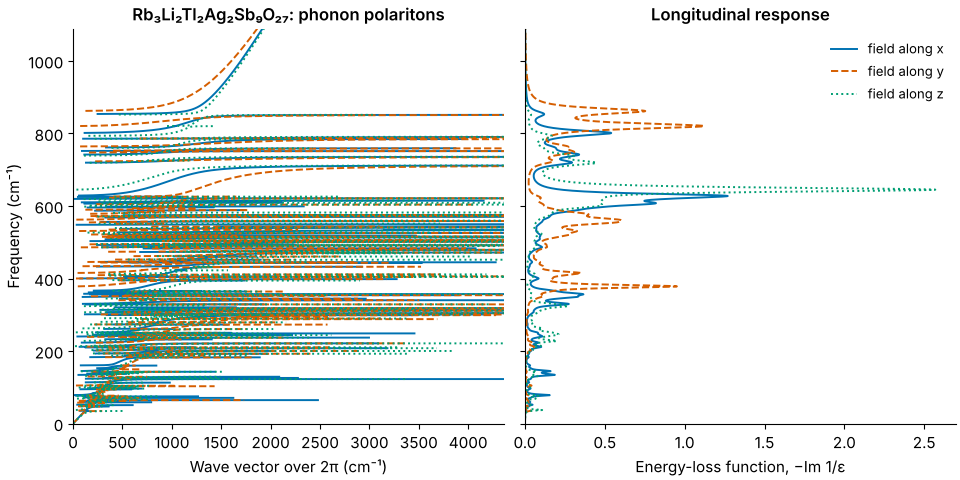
Left: the dispersion of light in ordering F1-1 (P1), without damping, for a field along each Cartesian axis. No wave travels where a curve is missing. Right: the energy-loss function with the assumed widths, which peaks at the longitudinal frequencies.

The widest ranges over which it is hyperbolic without a break, on a grid with steps of 0.18 cm⁻¹, are 550–665, 364–411 and 791–828 cm⁻¹.

## Ordering F1-12 (P1)

It stands for 22% of the polymorph at 300 K. Its modes are its own, so what follows isn't averaged with other orderings.

The modes are from r²SCAN+rVV10, and the response to a field from r²SCAN, in our DFT code.

Light and a polar vibration of the same frequency mix into a phonon polariton. Its wave vector is k = 2πν√ε(ν), where ε(ν) is ε∞ plus each mode's S/(ν₀² − ν²). The strengths S follow from the Born charges and the modes, and are printed in the log of the infrared spectrum.

With ε∞ of 3.820, 3.949 and 3.863 along x, y and z, and without damping, these give the following. A dash marks a negative permittivity, at which no wave travels. Only the diagonal is used, which is approximate in a crystal of this low symmetry.

| cm⁻¹ | ε xx | ε yy | ε zz | k/2π along x, y, z's fields (cm⁻¹) |
| --- | --- | --- | --- | --- |
| 15.4 | 12.66 | 11.93 | 10.76 | 55 53 51 |
| 30.4 | 17.21 | 13.91 | 12.39 | 126 113 107 |
| 45.4 | 27.90 | 10.90 | 12.94 | 240 150 163 |
| 60.4 | 8.18 | 9.81 | 9.98 | 173 189 191 |
| 75.4 | 8.47 | 9.93 | 8.78 | 219 238 223 |
| 90.4 | 11.49 | 12.61 | 9.76 | 306 321 282 |
| 105.4 | 15.92 | 10.76 | 20.43 | 421 346 476 |
| 120.4 | 9.00 | 11.11 | 9.84 | 361 401 378 |
| 135.4 | 13.70 | 9.00 | 17.06 | 501 406 559 |
| 150.4 | 13.93 | 12.51 | 9.87 | 561 532 473 |
| 165.4 | 5.73 | 11.78 | 10.69 | 396 568 541 |
| 180.4 | 9.14 | 14.25 | 14.00 | 545 681 675 |
| 195.4 | 10.18 | 15.60 | 8.10 | 624 772 556 |
| 210.4 | 11.84 | 12.50 | 13.55 | 724 744 774 |
| 225.4 | 5.25 | 7.14 | -3.07 | 517 602 – |
| 240.4 | 5.53 | 13.56 | 8.52 | 565 885 702 |
| 255.4 | 7.97 | 17.30 | 3.34 | 721 1062 467 |
| 270.4 | 5.69 | 21.91 | 3.26 | 645 1266 488 |
| 285.4 | 11.98 | 98.20 | 7.79 | 988 2828 797 |
| 300.4 | 7.44 | 4.99 | 3.40 | 819 671 554 |
| 315.4 | -25.51 | -69.02 | -6.25 | – – – |
| 330.4 | -1.21 | -15.00 | 1.62 | – – 420 |
| 345.4 | 15.92 | 0.23 | 3.27 | 1378 165 625 |
| 360.4 | 8.64 | -2.15 | 4.41 | 1059 – 757 |
| 375.4 | -0.18 | -3.30 | 5.24 | – – 859 |
| 390.4 | 3.59 | 0.66 | 6.80 | 739 318 1018 |
| 405.4 | 5.39 | 4.58 | 10.39 | 941 868 1306 |
| 420.4 | 9.72 | 1.57 | 0.87 | 1310 527 392 |
| 435.4 | -1.96 | -2.18 | 6.81 | – – 1136 |
| 450.4 | 6.45 | 7.43 | 12.45 | 1144 1228 1589 |
| 465.4 | 4.15 | -3.60 | 6.00 | 948 – 1140 |
| 480.4 | 13.91 | 4.35 | 16.95 | 1792 1002 1978 |
| 495.4 | -0.82 | 3.61 | 13.32 | – 941 1808 |
| 510.4 | 14.16 | 3.81 | -0.99 | 1921 996 – |
| 525.4 | 4.09 | -1.25 | 11.41 | 1063 – 1774 |
| 540.4 | -3.41 | 0.15 | -27.41 | – 209 – |
| 555.4 | 32.80 | 3.23 | -5.59 | 3181 998 – |
| 570.4 | -6.49 | 1.08 | 1.48 | – 592 694 |
| 585.4 | -1.65 | 1.27 | -1.12 | – 659 – |
| 600.4 | 39.90 | 6.76 | 16.26 | 3793 1561 2421 |
| 615.4 | 5.07 | 4.01 | 0.66 | 1386 1232 500 |
| 630.4 | -0.62 | 3.05 | -3.48 | – 1101 – |
| 645.4 | 0.98 | 3.69 | -0.50 | 638 1239 – |
| 660.4 | 1.79 | 4.84 | 0.45 | 883 1452 444 |
| 675.4 | 2.69 | 6.67 | 1.17 | 1108 1745 729 |
| 690.4 | 6.55 | 17.99 | 2.92 | 1767 2928 1179 |
| 705.4 | 1.88 | 2.98 | 1.36 | 967 1219 823 |
| 720.4 | -0.29 | -4.78 | 0.11 | – – 240 |
| 735.4 | 1.51 | 0.46 | 1.39 | 904 499 869 |
| 750.4 | 1.69 | -0.12 | 1.74 | 974 – 989 |
| 765.4 | -9.62 | -31.91 | -1.78 | – – – |
| 780.4 | 1.81 | 0.70 | 1.88 | 1050 654 1069 |
| 795.4 | -1.89 | -7.12 | 0.83 | – – 725 |
| 810.4 | 1.69 | 0.05 | 2.00 | 1052 180 1147 |
| 825.4 | 2.14 | 1.09 | 2.19 | 1207 860 1223 |
| 840.4 | 2.72 | 2.23 | 2.36 | 1387 1255 1292 |
| 855.4 | 0.56 | -1.55 | 2.21 | 643 – 1272 |
| 870.4 | 2.00 | 1.03 | 2.45 | 1231 884 1361 |
| 885.4 | 2.26 | 1.51 | 2.54 | 1332 1089 1411 |
| 900.4 | 2.41 | 1.78 | 2.62 | 1398 1203 1457 |
| 915.4 | 2.52 | 1.98 | 2.68 | 1453 1288 1499 |
| 930.4 | 2.61 | 2.13 | 2.74 | 1502 1358 1541 |
| 945.4 | 2.68 | 2.26 | 2.80 | 1548 1421 1581 |
| 960.4 | 2.74 | 2.37 | 2.84 | 1591 1477 1620 |
| 975.4 | 2.80 | 2.46 | 2.89 | 1632 1530 1658 |
| 990.4 | 2.85 | 2.54 | 2.93 | 1672 1579 1695 |
| 1005.4 | 2.90 | 2.62 | 2.97 | 1711 1626 1732 |
| 1020.4 | 2.94 | 2.68 | 3.00 | 1749 1671 1769 |
| 1035.4 | 2.98 | 2.74 | 3.04 | 1786 1714 1805 |
| 1050.4 | 3.01 | 2.80 | 3.07 | 1823 1756 1840 |
| 1065.4 | 3.04 | 2.85 | 3.10 | 1859 1797 1875 |
| 1080.4 | 3.07 | 2.89 | 3.13 | 1894 1838 1910 |

Where some of the whole tensor's principal values are negative and others positive the crystal is hyperbolic, and guides light on cones. These are the ranges over which the number of negative values stays the same, leaving out those narrower than 3 cm⁻¹:

| From (cm⁻¹) | To (cm⁻¹) | Signs |
| --- | --- | --- |
| 137 | 141 | one principal value negative |
| 152 | 157 | one principal value negative |
| 200 | 204 | one principal value negative |
| 221 | 228 | one principal value negative |
| 251 | 255 | one principal value negative |
| 265 | 271 | one principal value negative |
| 287 | 294 | one principal value negative |
| 316 | 320 | one principal value negative |
| 327 | 335 | one principal value negative |
| 336 | 339 | two negative |
| 342 | 345 | one principal value negative |
| 346 | 351 | one principal value negative |
| 352 | 355 | one principal value negative |
| 356 | 362 | one principal value negative |
| 371 | 374 | one principal value negative |
| 375 | 383 | one principal value negative |
| 385 | 408 | one principal value negative |
| 412 | 422 | one principal value negative |
| 427 | 437 | one principal value negative |
| 463 | 468 | one principal value negative |
| 472 | 475 | one principal value negative |
| 477 | 481 | one principal value negative |
| 487 | 491 | one principal value negative |
| 517 | 527 | one principal value negative |
| 529 | 536 | one principal value negative |
| 538 | 541 | two negative |
| 541 | 547 | one principal value negative |
| 553 | 557 | one principal value negative |
| 557 | 563 | two negative |
| 573 | 578 | two negative |
| 579 | 582 | one principal value negative |
| 583 | 586 | two negative |
| 593 | 596 | two negative |
| 609 | 613 | two negative |
| 621 | 625 | one principal value negative |
| 625 | 628 | two negative |
| 629 | 637 | two negative |
| 638 | 655 | two negative |
| 655 | 663 | one principal value negative |
| 694 | 702 | one principal value negative |
| 717 | 723 | one principal value negative |
| 727 | 735 | one principal value negative |
| 764 | 780 | one principal value negative |
| 788 | 794 | one principal value negative |
| 795 | 819 | one principal value negative |
| 851 | 868 | one principal value negative |

A flat face binds a surface polariton near where ε rises through −1, and a small sphere resonates where it rises through −2. Taking each axis as if it were isotropic, and leaving out crossings that lie within 1 cm⁻¹ of a mode with strength along that axis:

| Axis | ε = −1 (cm⁻¹) | ε = −2 (cm⁻¹) |
| --- | --- | --- |
| x | 39, 48, 134, 139, 202, 222, 237, 266, 312, 331, 337, 347, 364, 368, 384, 436, 491, 541, 578, 586, 596, 607, 612, 622, 626, 699, 720, 729, 769, 790, 853 | 38, 47, 134, 139, 202, 222, 237, 266, 312, 329, 336, 347, 364, 367, 435, 490, 521, 541, 576, 585, 595, 607, 611, 620, 698, 719, 728, 768, 790, 853 |
| y | 202, 223, 291, 300, 312, 334, 361, 364, 373, 378, 386, 419, 436, 459, 467, 479, 483, 489, 510, 526, 530, 539, 548, 552, 561, 574, 701, 722, 733, 750, 777, 794, 802, 856 | 202, 223, 290, 300, 312, 334, 361, 363, 372, 376, 385, 418, 435, 459, 466, 479, 483, 489, 509, 525, 530, 539, 548, 552, 560, 700, 721, 732, 750, 775, 793, 799, 855 |
| z | 39, 193, 202, 226, 245, 249, 253, 261, 267, 311, 317, 328, 337, 420, 460, 474, 483, 510, 515, 533, 546, 562, 567, 585, 595, 608, 613, 620, 637, 641, 697, 719, 766 | 38, 193, 201, 226, 249, 253, 261, 266, 311, 337, 420, 460, 474, 482, 510, 515, 533, 545, 561, 566, 581, 585, 607, 612, 619, 634, 696, 718, 765 |

With a break of under 0.5 cm⁻¹ taken as none, the widest band in which ε is under −1 is 557.4–577.5 cm⁻¹ along x, 314.0–334.3 cm⁻¹ along y and 546.6–562.5 cm⁻¹ along z. Such a band can end within 1 cm⁻¹ of a mode, and so at a crossing that the table leaves out.

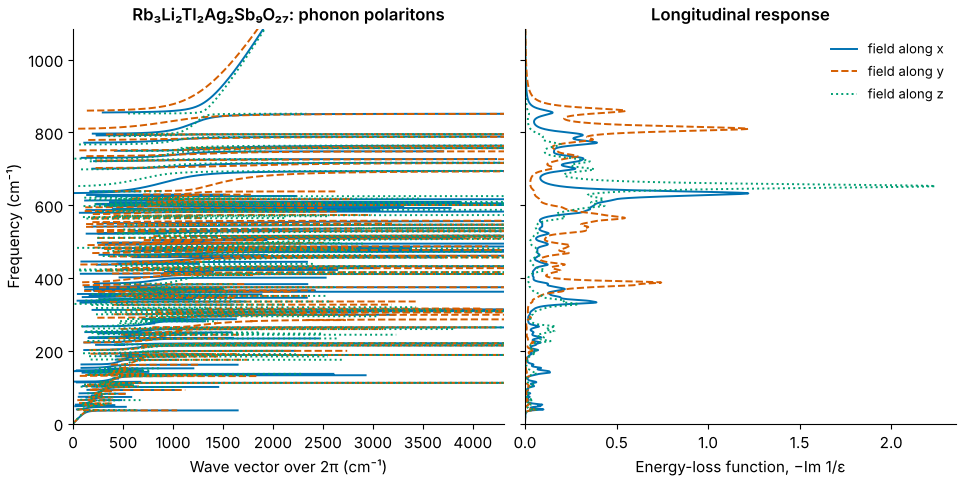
Left: the dispersion of light in ordering F1-12 (P1), without damping, for a field along each Cartesian axis. No wave travels where a curve is missing. Right: the energy-loss function with the assumed widths, which peaks at the longitudinal frequencies.

The widest ranges over which it is hyperbolic without a break, on a grid with steps of 0.18 cm⁻¹, are 529–615, 617–663 and 375–408 cm⁻¹.
